# The statistical mechanics of TaTlRuO5

The nominal charges in TaTlRuO5 are Ta +5, Tl +1, Ru +4 and O -2. This works out the orderings within each of its polymorphs, which polymorph is lowest at each temperature, and whether it would split into other compounds. These energies come from a learned interatomic potential, not from DFT, and are for static structures at zero pressure. Heights are in meV per atom above the lowest state that the search found. A structure is given by its space group, its conventional cell in Å and degrees, and one atom of each site, with its Wyckoff position and fractional coordinates. Wave vectors and meshes refer to the primitive cell that was calculated, which isn't always the one printed. An atom's neighbours are those within 1.2 times the distance of its nearest, with each distance scaled by the two atoms' covalent radii, and any within the sum of those radii.

## Exchanges

The energy in eV to exchange two atoms and relax, from the cheapest to the dearest exchange tried:
In S1, in a cell of 48 atoms: Ru with Ta, 0.83 to 0.96; Ru with Tl, 3.48 to 4.78; Ta with Tl, 4.86 to 6.07.
In S2, in a cell of 64 atoms: Ru with Ta, 0.85 to 1.10; Ru with Tl, 3.72 to 4.77; Ta with Tl, 4.69 to 6.57.
In S5, in a cell of 64 atoms: Ru with Ta, 0.88 to 1.23; Ru with Tl, 4.37 to 5.41; Ta with Tl, 3.98 to 7.59.
In S6, in a cell of 32 atoms: Ru with Ta, 0.51 to 0.75; Ru with Tl, 3.64 to 4.51; Ta with Tl, 3.89 to 4.27.
In S9, in a cell of 64 atoms: Ru with Ta, 1.23 to 1.31; Ru with Tl, 3.43 to 4.10; Ta with Tl, 3.67 to 6.17.
In S20, in a cell of 48 atoms: Ru with Ta, 1.07 to 1.15; Ru with Tl, 3.07 to 3.21; Ta with Tl, 3.35 to 5.09.
In S22, in a cell of 32 atoms: Ru with Ta, 0.34 to 1.00; Ru with Tl, 2.19 to 4.82; Ta with Tl, 3.45 to 5.12.
In S43, in a cell of 64 atoms: Ru with Ta, 0.35 to 0.96; Ru with Tl, 3.30 to 4.85; Ta with Tl, 4.00 to 6.64.

## Framework F1

Framework F1 was taken from state S6. In its cell of 32 atoms, Ru and Ta share sites, which gives 70 arrangements. With the shared sites taken as alike it has space group P-1, and 4 symmetry operations map the cell on itself. Symmetry leaves 22 distinct ones, and all were relaxed. In 3 the atoms left the framework as they relaxed.

At 300 K, kT = 0.02585 eV. For F1, the 10 largest terms g exp(−ΔE/kT), with ΔE in eV for the cell of 32 atoms above its lowest ordering, and g the number of arrangements that an ordering stands for:
1 × exp(−0.0000/0.02585) = 1
1 × exp(−0.0002/0.02585) = 0.9926
4 × exp(−0.3285/0.02585) = 1.213e-05
4 × exp(−0.3303/0.02585) = 1.13e-05
4 × exp(−0.3845/0.02585) = 1.388e-06
4 × exp(−0.4483/0.02585) = 1.178e-07
4 × exp(−0.5073/0.02585) = 1.203e-08
4 × exp(−0.5148/0.02585) = 9.008e-09
4 × exp(−0.5329/0.02585) = 4.465e-09
4 × exp(−0.6940/0.02585) = 8.783e-12
The other 12 orderings add 1.434e-12.
Z = 1.993, so F = −kT ln Z = -0.0178 eV for the cell, or -0.56 meV/atom. The mean ΔE is 0.0001 eV, so S = ln Z + ⟨ΔE⟩/kT = 0.689 + 0.004 = 0.693 k for the cell, against ln 70 = 4.249 k for a random arrangement.

At 900 K, kT = 0.07756 eV. For F1, the 10 largest terms g exp(−ΔE/kT), with ΔE in eV for the cell of 32 atoms above its lowest ordering, and g the number of arrangements that an ordering stands for:
1 × exp(−0.0000/0.07756) = 1
1 × exp(−0.0002/0.07756) = 0.9975
4 × exp(−0.3285/0.07756) = 0.0579
4 × exp(−0.3303/0.07756) = 0.05655
4 × exp(−0.3845/0.07756) = 0.02811
4 × exp(−0.4483/0.07756) = 0.01235
4 × exp(−0.5073/0.07756) = 0.005774
4 × exp(−0.5148/0.07756) = 0.005243
4 × exp(−0.5329/0.07756) = 0.004149
4 × exp(−0.6940/0.07756) = 0.0005199
The other 12 orderings add 0.0008927.
Z = 2.169, so F = −kT ln Z = -0.0600 eV for the cell, or -1.88 meV/atom. The mean ΔE is 0.0291 eV, so S = ln Z + ⟨ΔE⟩/kT = 0.774 + 0.375 = 1.150 k for the cell, against ln 70 = 4.249 k for a random arrangement.

For F1 against temperature: the mean energy and the free energy of the arrangements (meV/atom above the lowest state, without vibrations), their entropy and heat capacity (k per atom), the lowest ordering's share, and the Warren–Cowley parameters of nearest shared sites (Ru-Ta), which are negative where unlike neighbours are commoner than by chance. Where the atoms' sizes differ much, that shell can miss the longer bonds, and since the parameters are normalised by the overall composition they can then pass their usual bounds. An ordering's symmetry copies count as arrangements here. A random arrangement's entropy is 0.133 k per atom.
100 K: E +7.7, F +7.5, S 0.022, C 0.000, lowest 51%, α -0.50; 49% has left the framework
200 K: E +7.7, F +7.3, S 0.022, C 0.000, lowest 50%, α -0.50; 50% has left the framework
300 K: E +7.7, F +7.1, S 0.022, C 0.000, lowest 50%, α -0.50; 50% has left the framework
450 K: E +7.7, F +6.8, S 0.022, C 0.002, lowest 50%, α -0.50; 50% has left the framework
600 K: E +7.8, F +6.5, S 0.024, C 0.012, lowest 50%, α -0.50; 50% has left the framework
750 K: E +8.0, F +6.2, S 0.028, C 0.031, lowest 48%, α -0.49; 50% has left the framework
900 K: E +8.6, F +5.8, S 0.036, C 0.053, lowest 46%, α -0.47; 49% has left the framework
1050 K: E +9.4, F +5.3, S 0.046, C 0.071, lowest 43%, α -0.45; 47% has left the framework
1200 K: E +10.4, F +4.6, S 0.056, C 0.082, lowest 39%, α -0.42; 45% has left the framework
1500 K: E +12.6, F +2.9, S 0.075, C 0.084, lowest 31%, α -0.37; 41% has left the framework
1800 K: E +14.6, F +0.8, S 0.089, C 0.073, lowest 24%, α -0.32; 36% has left the framework

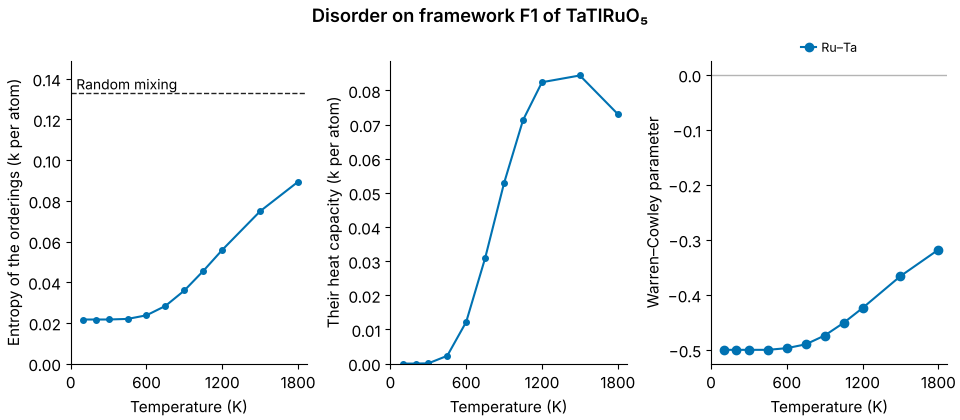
The orderings of framework F1 in equilibrium, without vibrations. Their entropy is 0.022 k per atom at 300 K and 0.036 at 900 K, against 0.133 for random mixing. A negative Warren–Cowley parameter means that unlike neighbours are commoner than by chance; up to 50% of the weight is on orderings that left the framework.

The lowest ordering of F1:
P-1; a 5.996, b 6.227, c 7.225, α 67.8, β 81.4, γ 75.7
Ta 2i 0.425 0.245 0.609
Tl 2i 0.185 0.697 0.972
Ru 2i 0.077 0.740 0.432
O 2i 0.666 0.147 0.780
O 2i 0.345 0.581 0.616
O 1b 0.000 0.000 0.500
O 2i 0.163 0.148 0.777
O 2i 0.831 0.568 0.610
O 1f 0.500 0.000 0.500
Ta has 6 O at 1.88–2.16 Å; Tl has 5 O at 2.60–2.90 Å; Ru has 6 O at 1.80–2.06 Å.
Volume 15.10 Å³/atom. Energy +7.7 meV/atom.

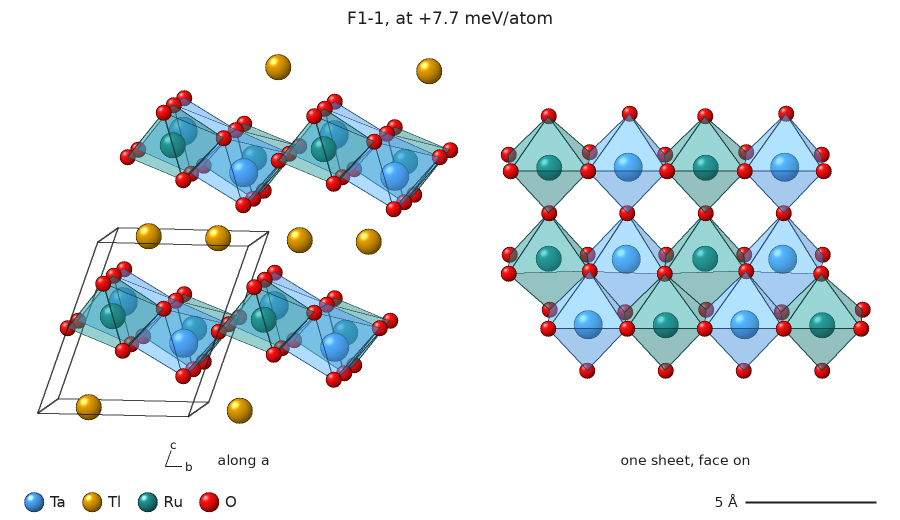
F1-1, at +7.7 meV/atom, seen along a (left) and as one sheet, face on (right), with its conventional cell outlined. Polyhedra are drawn round Ta and Ru, and the bonds of Tl are left out.

The special quasirandom structure of F1, relaxed:
P1; a 6.944, b 7.577, c 9.585, α 86.0, β 77.0, γ 73.1
Ta 0.602 0.534 0.635
Ta 0.571 0.283 0.899
Ta 0.388 0.935 0.896
Ta 0.597 0.023 0.159
Tl 0.966 0.844 0.808
Tl 0.005 0.885 0.444
Tl 0.026 0.327 0.328
Tl 0.007 0.395 0.942
Ru 0.423 0.184 0.628
Ru 0.418 0.679 0.158
Ru 0.582 0.789 0.400
Ru 0.424 0.460 0.377
O 0.210 0.094 0.785
O 0.383 0.394 0.761
O 0.496 0.732 0.763
O 0.610 0.054 0.770
O 0.771 0.371 0.751
O 0.242 0.345 0.516
O 0.373 0.153 0.020
O 0.498 0.475 0.023
O 0.615 0.320 0.505
O 0.775 0.109 0.994
O 0.204 0.595 0.284
O 0.378 0.906 0.274
O 0.502 0.239 0.259
O 0.641 0.574 0.265
O 0.797 0.881 0.257
O 0.221 0.828 0.035
O 0.382 0.659 0.518
O 0.503 0.985 0.518
O 0.604 0.812 0.022
O 0.802 0.618 0.502
Ta has 6 O at 1.82–2.24 Å; Tl has 5 or 6 O at 2.54–3.10 Å; Ru has 6 O at 1.78–2.10 Å; Ru–Ru contacts of 2.58 Å.
Volume 14.70 Å³/atom. Energy +32.3 meV/atom.

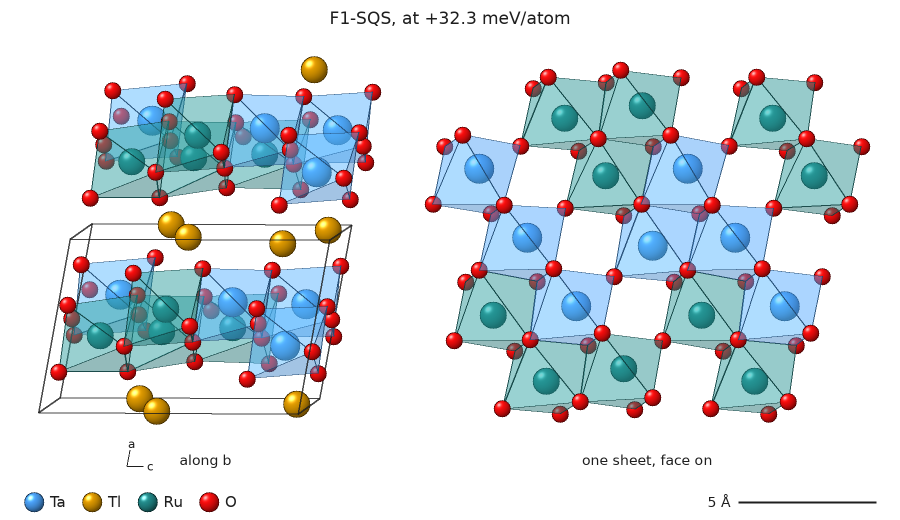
F1-SQS, at +32.3 meV/atom, seen along b (left) and as one sheet, face on (right), with its conventional cell outlined. Polyhedra are drawn round Ta and Ru, and the bonds of Tl are left out.

## Framework F2

Framework F2 was taken from state S22. In its cell of 32 atoms, Ru and Ta share sites, which gives 70 arrangements. With the shared sites taken as alike it has space group P-1, and 2 symmetry operations map the cell on itself. Symmetry leaves 38 distinct ones, and all were relaxed. In 1 the atoms left the framework as they relaxed.

At 300 K, kT = 0.02585 eV. For F2, the 10 largest terms g exp(−ΔE/kT), with ΔE in eV for the cell of 32 atoms above its lowest ordering, and g the number of arrangements that an ordering stands for:
1 × exp(−0.0000/0.02585) = 1
2 × exp(−0.4170/0.02585) = 1.979e-07
2 × exp(−0.4173/0.02585) = 1.952e-07
2 × exp(−0.6145/0.02585) = 9.517e-11
2 × exp(−0.7328/0.02585) = 9.772e-13
1 × exp(−0.7577/0.02585) = 1.87e-13
1 × exp(−0.8121/0.02585) = 2.28e-14
2 × exp(−0.8951/0.02585) = 1.839e-15
2 × exp(−0.9233/0.02585) = 6.171e-16
2 × exp(−0.9382/0.02585) = 3.462e-16
The other 28 orderings add -2.22e-16.
Z = 1, so F = −kT ln Z = 0.0000 eV for the cell, or 0.00 meV/atom. The mean ΔE is 0.0000 eV, so S = ln Z + ⟨ΔE⟩/kT = 0.000 + 0.000 = 0.000 k for the cell, against ln 70 = 4.249 k for a random arrangement.

At 900 K, kT = 0.07756 eV. For F2, the 10 largest terms g exp(−ΔE/kT), with ΔE in eV for the cell of 32 atoms above its lowest ordering, and g the number of arrangements that an ordering stands for:
1 × exp(−0.0000/0.07756) = 1
2 × exp(−0.4170/0.07756) = 0.00925
2 × exp(−0.4173/0.07756) = 0.009208
2 × exp(−0.6145/0.07756) = 0.0007247
2 × exp(−0.7328/0.07756) = 0.0001575
1 × exp(−0.7577/0.07756) = 5.718e-05
1 × exp(−0.8121/0.07756) = 2.836e-05
2 × exp(−0.8951/0.07756) = 1.945e-05
2 × exp(−0.9233/0.07756) = 1.351e-05
2 × exp(−0.9382/0.07756) = 1.115e-05
The other 28 orderings add 1.264e-05.
Z = 1.019, so F = −kT ln Z = -0.0015 eV for the cell, or -0.05 meV/atom. The mean ΔE is 0.0082 eV, so S = ln Z + ⟨ΔE⟩/kT = 0.019 + 0.106 = 0.125 k for the cell, against ln 70 = 4.249 k for a random arrangement.

For F2 against temperature: the mean energy and the free energy of the arrangements (meV/atom above the lowest state, without vibrations), their entropy and heat capacity (k per atom), the lowest ordering's share, and the Warren–Cowley parameters of nearest shared sites (Ru-Ta), which are negative where unlike neighbours are commoner than by chance. Where the atoms' sizes differ much, that shell can miss the longer bonds, and since the parameters are normalised by the overall composition they can then pass their usual bounds. An ordering's symmetry copies count as arrangements here. A random arrangement's entropy is 0.133 k per atom.
100 K: E 0.0, F 0.0, S 0.000, C 0.000, lowest 100%, α -0.50
200 K: E 0.0, F 0.0, S 0.000, C 0.000, lowest 100%, α -0.50
300 K: E 0.0, F 0.0, S 0.000, C 0.000, lowest 100%, α -0.50
450 K: E 0.0, F 0.0, S 0.000, C 0.000, lowest 100%, α -0.50
600 K: E 0.0, F 0.0, S 0.000, C 0.003, lowest 100%, α -0.50
750 K: E +0.1, F 0.0, S 0.002, C 0.009, lowest 99%, α -0.50
900 K: E +0.3, F 0.0, S 0.004, C 0.018, lowest 98%, α -0.49
1050 K: E +0.6, F -0.1, S 0.008, C 0.030, lowest 96%, α -0.49
1200 K: E +1.1, F -0.2, S 0.013, C 0.043, lowest 93%, α -0.48
1500 K: E +2.5, F -0.7, S 0.025, C 0.066, lowest 84%, α -0.45
1800 K: E +4.4, F -1.5, S 0.038, C 0.082, lowest 73%, α -0.42

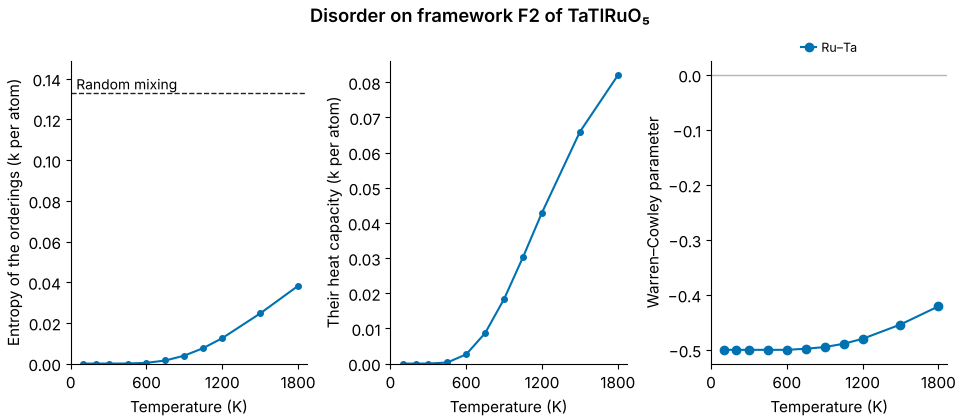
The orderings of framework F2 in equilibrium, without vibrations. Their entropy is 0.000 k per atom at 300 K and 0.004 at 900 K, against 0.133 for random mixing. A negative Warren–Cowley parameter means that unlike neighbours are commoner than by chance.

The lowest ordering of F2:
P-1; a 6.021, b 6.191, c 7.255, α 70.0, β 67.1, γ 75.5
Ta 2i 0.473 0.327 0.881
Tl 2i 0.783 0.841 0.529
Ru 2i 0.045 0.689 0.072
O 2i 0.705 0.651 0.289
O 2i 0.119 0.348 0.113
O 1d 0.500 0.000 0.000
O 2i 0.200 0.642 0.292
O 2i 0.600 0.333 0.121
O 1a 0.000 0.000 0.000
Ta has 6 O at 1.87–2.17 Å; Tl has 5 O at 2.64–2.82 Å; Ru has 6 O at 1.79–2.05 Å.
Volume 14.50 Å³/atom. Energy 0.0 meV/atom.

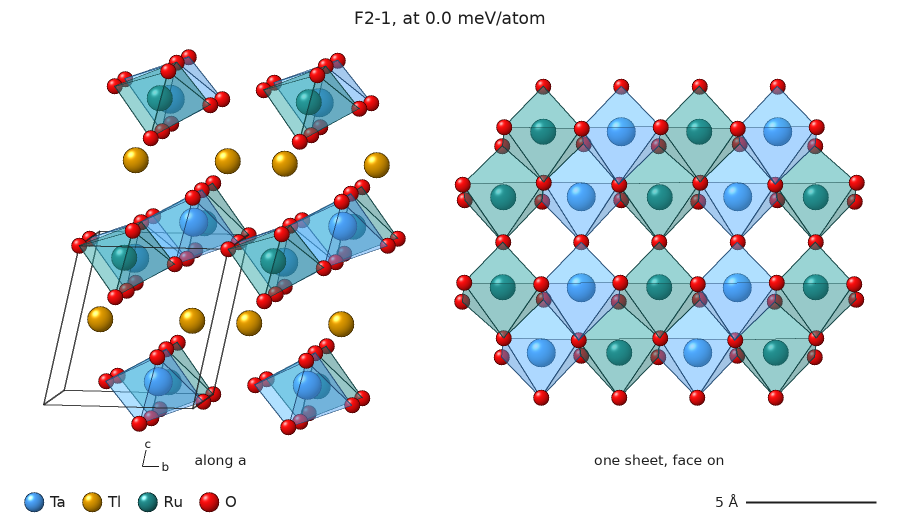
F2-1, at 0.0 meV/atom, seen along a (left) and as one sheet, face on (right), with its conventional cell outlined. Polyhedra are drawn round Ta and Ru, and the bonds of Tl are left out.

The special quasirandom structure of F2, relaxed:
P1; a 7.291, b 7.520, c 9.739, α 80.1, β 81.9, γ 61.6
Ta 0.561 0.867 0.047
Ta 0.812 0.843 0.730
Ta 0.309 0.129 0.791
Ta 0.043 0.370 0.540
Tl 0.415 0.588 0.443
Tl 0.460 0.583 0.780
Tl 0.003 0.029 0.333
Tl 0.727 0.291 0.059
Ru 0.280 0.328 0.239
Ru 0.819 0.634 0.284
Ru 0.040 0.586 0.991
Ru 0.537 0.058 0.483
O 0.568 0.661 0.193
O 0.995 0.417 0.163
O 0.424 0.096 0.139
O 0.844 0.815 0.105
O 0.282 0.520 0.078
O 0.329 0.916 0.942
O 0.766 0.657 0.914
O 0.186 0.353 0.883
O 0.603 0.050 0.855
O 0.055 0.772 0.817
O 0.067 0.174 0.698
O 0.517 0.893 0.672
O 0.923 0.601 0.634
O 0.353 0.284 0.601
O 0.800 0.021 0.566
O 0.820 0.408 0.440
O 0.253 0.147 0.415
O 0.675 0.845 0.386
O 0.103 0.545 0.362
O 0.530 0.271 0.327
Ta has 6 O at 1.81–2.21 Å; Tl has 4 to 8 O at 2.53–3.38 Å (uncounted ones from 3.08); Ru has 6 O at 1.79–2.07 Å.
Volume 14.43 Å³/atom. Energy +28.0 meV/atom.

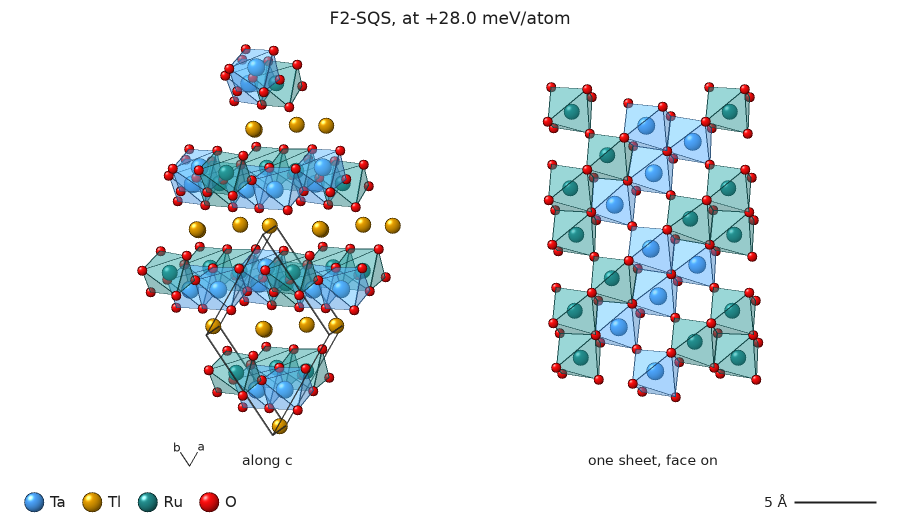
F2-SQS, at +28.0 meV/atom, seen along c (left) and as one sheet, face on (right), with its conventional cell outlined. Polyhedra are drawn round Ta and Ru, and the bonds of Tl are left out.

## Framework F3

Framework F3 was taken from state S43. In its cell of 64 atoms, Ru and Ta share sites, which gives 12870 arrangements. With the shared sites taken as alike it has space group P-1, and 4 symmetry operations map the cell on itself. 744 distinct ones were relaxed. A lattice cluster expansion proposed most of them, by importance sampling, but every energy is the potential's own. In 40 the atoms left the framework as they relaxed.

At 300 K, kT = 0.02585 eV. For F3, the 10 largest terms g exp(−ΔE/kT), with ΔE in eV for the cell of 64 atoms above its lowest ordering, and g the number of arrangements that an ordering stands for:
2 × exp(−0.0000/0.02585) = 2
2 × exp(−0.3981/0.02585) = 4.097e-07
4 × exp(−0.5140/0.02585) = 9.279e-09
4 × exp(−0.5747/0.02585) = 8.855e-10
4 × exp(−0.6310/0.02585) = 1.002e-10
4 × exp(−0.6320/0.02585) = 9.659e-11
1 × exp(−0.5988/0.02585) = 8.706e-11
1 × exp(−0.5997/0.02585) = 8.43e-11
4 × exp(−0.6961/0.02585) = 8.084e-12
4 × exp(−0.6965/0.02585) = 7.965e-12
The other 734 orderings add 4.293e-12.
Z = 2, so F = −kT ln Z = -0.0179 eV for the cell, or -0.28 meV/atom. The mean ΔE is 0.0000 eV, so S = ln Z + ⟨ΔE⟩/kT = 0.693 + 0.000 = 0.693 k for the cell, against ln 12870 = 9.462 k for a random arrangement.

At 900 K, kT = 0.07756 eV. For F3, the 10 largest terms g exp(−ΔE/kT), with ΔE in eV for the cell of 64 atoms above its lowest ordering, and g the number of arrangements that an ordering stands for:
2 × exp(−0.0000/0.07756) = 2
2 × exp(−0.3981/0.07756) = 0.01179
4 × exp(−0.5140/0.07756) = 0.005295
4 × exp(−0.5747/0.07756) = 0.00242
4 × exp(−0.6310/0.07756) = 0.001171
4 × exp(−0.6320/0.07756) = 0.001156
4 × exp(−0.6961/0.07756) = 0.0005057
4 × exp(−0.6965/0.07756) = 0.0005032
1 × exp(−0.5988/0.07756) = 0.0004432
1 × exp(−0.5997/0.07756) = 0.0004385
The other 734 orderings add 0.001609.
Z = 2.025, so F = −kT ln Z = -0.0547 eV for the cell, or -0.86 meV/atom. The mean ΔE is 0.0064 eV, so S = ln Z + ⟨ΔE⟩/kT = 0.706 + 0.082 = 0.788 k for the cell, against ln 12870 = 9.462 k for a random arrangement.

For F3 against temperature: the mean energy and the free energy of the arrangements (meV/atom above the lowest state, without vibrations), their entropy and heat capacity (k per atom), the lowest ordering's share, and the Warren–Cowley parameters of nearest shared sites (Ru-Ta), which are negative where unlike neighbours are commoner than by chance. Where the atoms' sizes differ much, that shell can miss the longer bonds, and since the parameters are normalised by the overall composition they can then pass their usual bounds. An ordering's symmetry copies count as arrangements here. A random arrangement's entropy is 0.148 k per atom.
100 K: E +5.6, F +5.5, S 0.011, C 0.000, lowest 100%, α -0.25
200 K: E +5.6, F +5.4, S 0.011, C 0.000, lowest 100%, α -0.25
300 K: E +5.6, F +5.3, S 0.011, C 0.000, lowest 100%, α -0.25
450 K: E +5.6, F +5.1, S 0.011, C 0.000, lowest 100%, α -0.25
600 K: E +5.6, F +5.0, S 0.011, C 0.001, lowest 100%, α -0.25
750 K: E +5.6, F +4.9, S 0.011, C 0.003, lowest 100%, α -0.25
900 K: E +5.7, F +4.7, S 0.012, C 0.009, lowest 99%, α -0.25
1050 K: E +5.8, F +4.5, S 0.014, C 0.020, lowest 97%, α -0.26
1200 K: E +6.2, F +4.3, S 0.018, C 0.039, lowest 93%, α -0.26
1500 K: E +8.0, F +3.7, S 0.033, C 0.102, lowest 79%, α -0.27; 2.5% has left the framework; 2.8% rests on samples worth 28 independent ones
1800 K: E +11.5, F +2.5, S 0.058, C 0.162, lowest 57%, α -0.26; 4.5% has left the framework; 11% rests on samples worth 38 independent ones

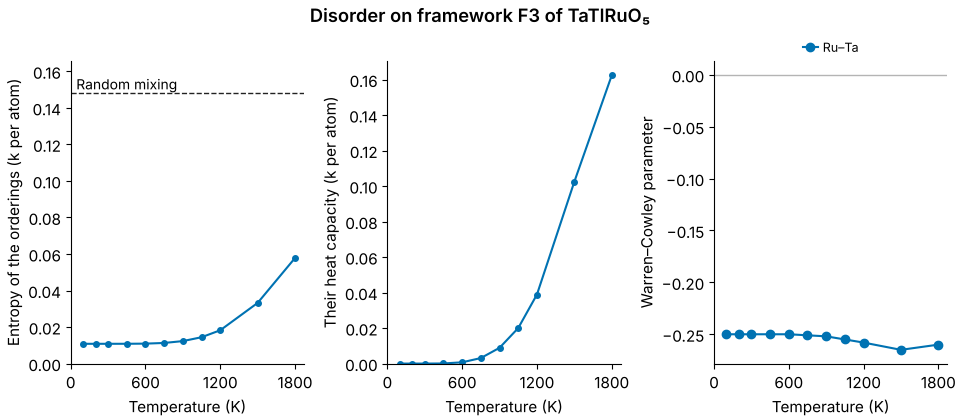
The orderings of framework F3 in equilibrium, without vibrations. Their entropy is 0.011 k per atom at 300 K and 0.012 at 900 K, against 0.148 for random mixing. A negative Warren–Cowley parameter means that unlike neighbours are commoner than by chance.

The lowest ordering of F3:
P-1; a 7.540, b 9.686, c 13.468, α 78.1, β 74.1, γ 88.5
Ta 2i 0.157 0.487 0.315
Ta 2i 0.918 0.759 0.302
Ta 2i 0.338 0.011 0.185
Ta 2i 0.577 0.739 0.198
Tl 2i 0.534 0.324 0.496
Tl 2i 0.724 0.464 0.985
Tl 2i 0.223 0.963 0.486
Tl 2i 0.033 0.823 0.998
Ru 2i 0.819 0.495 0.215
Ru 2i 0.068 0.242 0.215
Ru 2i 0.678 0.003 0.285
Ru 2i 0.428 0.256 0.285
O 2i 0.738 0.641 0.102
O 2i 0.031 0.621 0.200
O 2i 0.632 0.382 0.752
O 2i 0.689 0.631 0.314
O 2i 0.013 0.612 0.396
O 2i 0.979 0.389 0.116
O 2i 0.275 0.378 0.195
O 2i 0.871 0.120 0.747
O 2i 0.942 0.368 0.317
O 2i 0.271 0.358 0.399
O 2i 0.225 0.140 0.101
O 2i 0.554 0.130 0.183
O 2i 0.125 0.878 0.748
O 2i 0.221 0.120 0.305
O 2i 0.518 0.110 0.384
O 2i 0.483 0.886 0.105
O 2i 0.807 0.867 0.187
O 2i 0.377 0.623 0.751
O 2i 0.465 0.877 0.301
O 2i 0.758 0.857 0.398
Ta has 6 O at 1.86–2.22 Å; Tl has 5 or 6 O at 2.56–3.16 Å (uncounted ones from 3.18); Ru has 6 O at 1.79–2.09 Å.
Volume 14.45 Å³/atom. Energy +5.6 meV/atom.

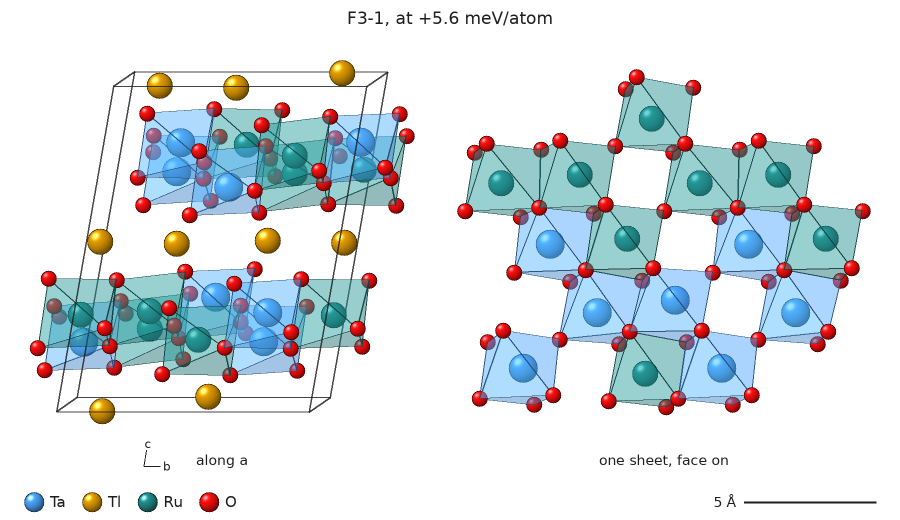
F3-1, at +5.6 meV/atom, seen along a (left) and as one sheet, face on (right), with its conventional cell outlined. Polyhedra are drawn round Ta and Ru, and the bonds of Tl are left out.

The special quasirandom structure of F3, relaxed:
P1; a 7.568, b 9.588, c 13.759, α 100.5, β 105.3, γ 94.1
Ta 0.729 0.253 0.802
Ta 0.476 0.486 0.300
Ta 0.020 0.990 0.700
Ta 0.465 0.992 0.786
Ta 0.278 0.267 0.709
Ta 0.217 0.729 0.797
Ta 0.790 0.251 0.191
Ta 0.725 0.747 0.294
Tl 0.793 0.433 0.516
Tl 0.265 0.444 0.997
Tl 0.721 0.557 0.010
Tl 0.227 0.548 0.505
Tl 0.268 0.947 0.489
Tl 0.768 0.916 0.004
Tl 0.229 0.055 0.000
Tl 0.715 0.068 0.479
Ru 0.567 0.512 0.715
Ru 0.946 0.506 0.791
Ru 0.779 0.731 0.711
Ru 0.273 0.743 0.214
Ru 0.221 0.243 0.285
Ru 0.068 0.516 0.212
Ru 0.530 0.003 0.212
Ru 0.962 0.994 0.283
O 0.162 0.638 0.897
O 0.769 0.639 0.829
O 0.640 0.370 0.255
O 0.988 0.618 0.685
O 0.593 0.600 0.602
O 0.904 0.397 0.900
O 0.519 0.380 0.811
O 0.381 0.125 0.251
O 0.738 0.366 0.687
O 0.353 0.373 0.619
O 0.383 0.629 0.751
O 0.855 0.372 0.110
O 0.614 0.866 0.748
O 0.085 0.611 0.102
O 0.414 0.392 0.399
O 0.030 0.374 0.300
O 0.256 0.383 0.188
O 0.665 0.637 0.389
O 0.274 0.630 0.325
O 0.479 0.625 0.198
O 0.657 0.136 0.887
O 0.260 0.125 0.806
O 0.113 0.868 0.249
O 0.486 0.128 0.694
O 0.094 0.111 0.612
O 0.393 0.893 0.887
O 0.008 0.870 0.804
O 0.882 0.634 0.248
O 0.231 0.872 0.689
O 0.829 0.855 0.612
O 0.879 0.127 0.752
O 0.338 0.856 0.121
O 0.120 0.380 0.756
O 0.597 0.109 0.104
O 0.899 0.899 0.393
O 0.502 0.875 0.309
O 0.717 0.871 0.187
O 0.148 0.137 0.379
O 0.777 0.124 0.302
O 0.992 0.121 0.183
Ta has 6 O at 1.81–2.21 Å; Tl has 5 or 6 O at 2.55–3.24 Å (uncounted ones from 3.10); Ru has 6 O at 1.80–2.10 Å; Ru–Ru contacts of 2.57 Å.
Volume 14.68 Å³/atom. Energy +31.7 meV/atom.

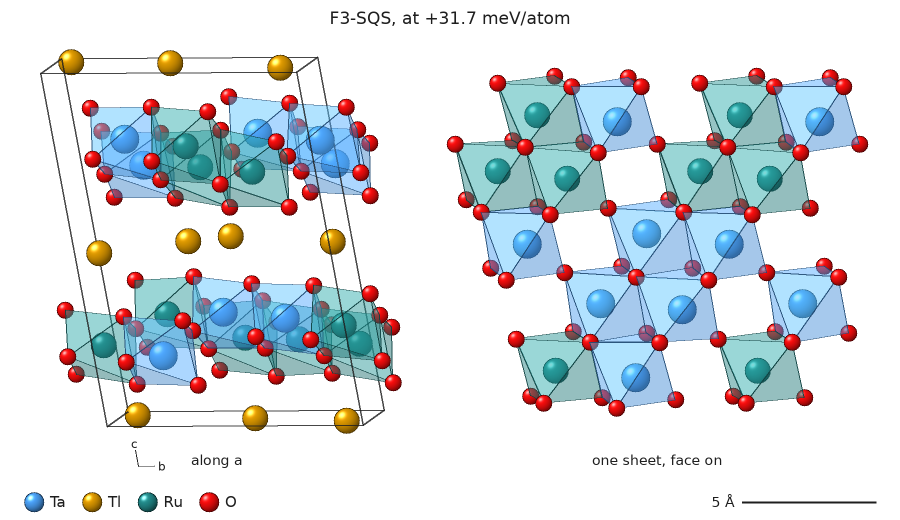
F3-SQS, at +31.7 meV/atom, seen along a (left) and as one sheet, face on (right), with its conventional cell outlined. Polyhedra are drawn round Ta and Ru, and the bonds of Tl are left out.

## Competing phases

86 phases of these elements were relaxed in the same potential. They are known or predicted structures, some with an element swapped. The lowest mixture of them with the composition TaTlRuO5, by shares of the atoms, with formation energies in eV per atom:
0.3750 of RuO2 (P42/mnm), -1.0406
0.6250 of TaTlO3 (C2/c), -2.4144
The mixture's formation energy is -1.8992 and that of the lowest state of TaTlRuO5 is -1.7948 eV per atom, so the crystal lies 104.4 meV/atom above the mixture at 0 K, without zero-point energy. At 0 K in this potential, TaTlRuO5 is unstable against decomposition into RuO2 and TaTlO3. A competing phase that the list lacks would raise that height.

Other phases, with the space group that each started in, its formation energy in eV per atom and its height in meV per atom above that mixture's plane, which isn't unique, as the mixture has fewer phases than elements:
Ta5TlO13 (Pbcm) -2.889, 0
Ru (P63/mmc) 0.000, 0
TaTlO3 (Fd-3m) -2.414, 0
Ta2O5 (C2/c) -3.044, +14
Ta2O5 (C2) -3.023, +36
TaRuO4 (I41md) -2.139, +36
Ta2O5 (Pmmn) -3.022, +36
Ta2O5 (P2/m) -3.015, +43
Ta3Tl3O10 (I41/amd) -2.317, +44
RuO2 (Pa-3) -0.994, +46
Ta8Tl3O21 (P63/mcm) -2.723, +57
Ta7Tl2O18 (P-3m1) -2.777, +71
Ru (Fm-3m) 0.111, +110
Ta12O29 (C2/m) -2.981, +114
TaTlO4 (P2/c) -2.136, +136
Ta2Tl2O7 (Fd-3m) -2.200, +137
Tl8Ru8O25 (Cm) -0.904, +162
Tl4Ru4O13 (F-43m) -0.911, +167
Tl3Ru3O10 (I41/amd) -0.917, +168
Tl8Ru8O27 (P-4m2) -0.919, +170
TaTl5O5 (Cmc21) -1.423, +172
TaTl3O4 (Imm2) -1.662, +188
Ta5O12 (P1) -2.914, +189
Tl2Ru2O7 (Fd-3m) -0.909, +191
Ta3O8 (Pmma) -2.773, +218
Ta3O7 (I4/mmm) -2.914, +220
TlRuO3 (R-3) -0.820, +234
Ru2O5 (C2/c) -0.819, +296
Tl4O3 (P21/m) -0.672, +332
Tl2O (R-3m) -0.569, +342
Tl2O (C2/m) -0.569, +342
Ta15Tl2O32 (R-3) -2.782, +344
Tl3RuO7 (Pbam) -0.801, +352
Tl2O3 (Ia-3) -0.791, +380
Tl2O3 (R-3c) -0.774, +397
Tl2O3 (Pbca) -0.771, +400
Ta6O13 (C2/m) -2.814, +402
TlO (Aem2) -0.667, +406
Tl4O (P-3m1) -0.294, +487
TaO2 (I41/a) -2.818, +490
TaO2 (P21/c) -2.818, +490
TaO2 (I41/a) -2.816, +492
TaO2 (Pbca) -2.812, +496
Tl (P63/mmc) 0.000, +586
Tl (Im-3m) 0.000, +586
Tl (Fm-3m) 0.002, +589
Tl (P63/mmc) 0.003, +589
RuO4 (P-43n) -0.474, +775
RuO4 (C2/c) -0.474, +775
TaRu5 (P-62m) -0.094, +1040
Ta4O5 (P42/nmc) -2.410, +1481
TaRu3 (Pm-3m) -0.190, +1511
TaRu3 (P63/mmc) -0.177, +1524
O2 (C2/m) 0.000, +1561
O2 (P41212) 0.003, +1564
TaRu2 (Pnma) -0.279, +1989
TaO (Pm-3m) -2.156, +2026
Ta3Ru5 (Pbam) -0.361, +2190
Ta3Ru5 (Cmmm) -0.333, +2218
Ta3Ru4 (Pnma) -0.368, +2548
TaRu (P2/m) -0.397, +3004
TaRu (Pmma) -0.377, +3024
TaRu (P4/mmm) -0.337, +3064
TaRu (Pm-3m) -0.307, +3094
Ta3Ru2 (P4/mmm) -0.308, +3774
Ta3Ru2 (Cmm2) -0.284, +3798
Ta5Ru3 (Cmmm) -0.339, +3913
Ta2Ru (I4/mmm) -0.328, +4207
Ta3Ru (P4/mmm) -0.297, +4806
Ta3Ru (Fm-3m) -0.221, +4881
Ta4Ru (I4/m) -0.238, +5204
Ta6O (C2/m) -0.616, +5438
Ta5Ru (C2/m) -0.217, +5452
Ta8Ru (I4/mmm) -0.142, +5905
Ta11Ru (Immm) -0.098, +6138
Ta14Ru (P42/mnm) -0.071, +6279
Ta15Ru (Pm-3m) -0.072, +6306
Ta17Ru (C2/m) -0.066, +6359
Ta19Ru (P-1) -0.061, +6402
Ta (Im-3m) 0.000, +6803
Ta (P-421m) 0.008, +6811
Ta (P42/mnm) 0.008, +6811

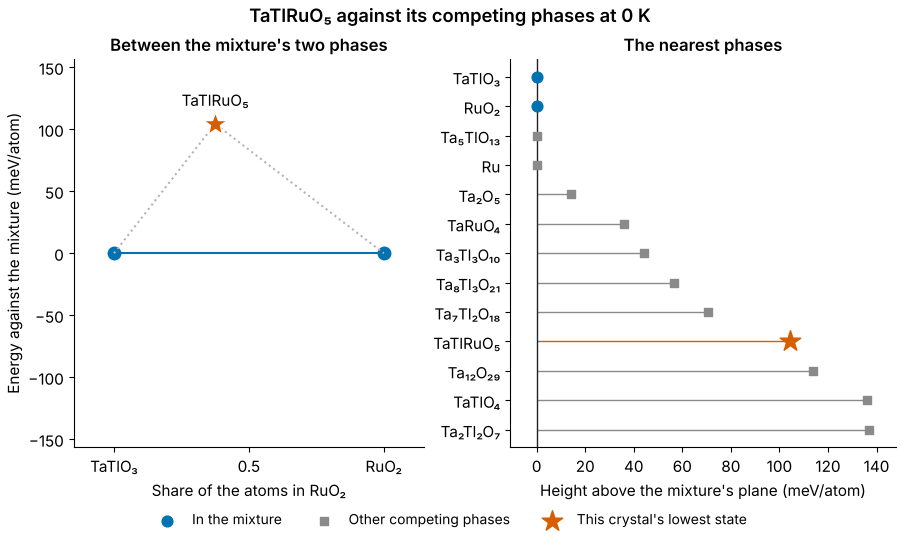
At 0 K the lowest state of TaTlRuO5 lies 104.4 meV/atom above the lowest mixture of the competing phases that were tried, which by shares of the atoms is 62% TaTlO3 and 38% RuO2. On the right, the lowest form of each nearby phase is set against a plane through the mixture's energies. With fewer phases than elements that plane isn't unique, so the other phases' heights depend on its choice.

## The polymorphs against temperature

A polymorph is one ordered structure, or one framework with all its orderings, and states of nearly the same structure count as one. Its free energy is its static energy, with the free energy of its own orderings if it has any, plus harmonic vibrations, which for a framework are interpolated between those of up to three orderings. The symmetry copies of a framework's lowest ordering don't count as entropy in it. Polymorphs don't mix: at each temperature the crystal takes the one of lowest free energy. The harmonic estimate flatters floppy frameworks, above all when hot, and knows nothing of melting. Orderings are worked out for only a few frameworks at most, so any other polymorph has no entropy of mixing, and its free energy is an upper bound.

The polymorphs in order of free energy at 300 K, with the space group (at a tolerance of its own, so it can differ from the other tables') and the volume in Å³/atom of the lowest state, and the energy in meV per atom above the products: static, and then the free energy at 100, 300, 600 and 900 K:
S1, P-1, 14.49: +104.4; +105.7, +105.5, +105.8, +106.3 (orderings of one framework, which takes in F2 and F1)
F3, P-1, 14.45: +109.9; +112.0, +112.7, +114.5, +116.5 (orderings of one framework)
S9, Pmn21, 11.77: +113.3; +116.0, +120.9, +128.6, +136.3
S71, P-1, 13.62: +122.2; +121.8, +121.1, +119.7, +118.1 (its lowest state is S57)
S69, C2/m, 13.46: +123.1; +123.5, +123.9, +124.6, +125.3
S20, Cm, 11.73: +117.2; +119.8, +124.7, +132.4, +140.2
S119, P1, 13.86: +126.9; +126.6, +126.3, +125.7, +125.1
S105, P1, 15.24: +126.3; +127.3, +126.9, +126.7, +126.7
S99, P1, 15.14: +125.8; +127.1, +126.9, +127.2, +127.7 (vibrations borrowed from the most alike state)
S140, P-1, 15.16: +127.7; +128.2, +127.0, +125.5, +124.0
S139, P1, 14.88: +127.7; +128.5, +127.5, +126.6, +125.7 (vibrations borrowed from the most alike state)
S137, P-1, 15.09: +127.6; +128.5, +128.1, +128.0, +127.9
S222, C2/m, 13.40: +130.0; +129.9, +129.5, +127.7, +125.8 (its lowest state is S188)
S330, P-1, 15.97: +135.2; +134.3, +131.3, +127.0, +122.7 (its lowest state is S327)

Would TaTlRuO5 split into other compounds? At each temperature in K, its lowest polymorph, that polymorph's free energy in meV per atom above the products', so that it splits where this is positive, and the reaction:
0 (static): S1, +104.4; TaTlRuO5 → RuO2 + TaTlO3
100: S1, +105.7; TaTlRuO5 → RuO2 + TaTlO3
200: S1, +105.6; TaTlRuO5 → RuO2 + TaTlO3
300: S1, +105.5; TaTlRuO5 → RuO2 + TaTlO3
450: S1, +105.7; TaTlRuO5 → RuO2 + TaTlO3
600: S1, +105.8; TaTlRuO5 → RuO2 + TaTlO3
750: S1, +106.1; TaTlRuO5 → RuO2 + TaTlO3
900: S1, +106.3; TaTlRuO5 → RuO2 + TaTlO3

In this potential, at 100, 200, 300, 450, 600, 750 and 900 K TaTlRuO5 is unstable, and would split into RuO2 and TaTlO3. The products are the lowest mixture of the competing phases at each temperature, as ordered harmonic solids or ideal gases at 1 bar. There are no liquids, so a temperature at which a gas appears is rough. They form no solid solutions, which flatters a hot crystal. Nothing here says how fast it would split. TaTlO3 had over 1% of imaginary modes in a small supercell, which were counted as real, so the products' free energy is rough.

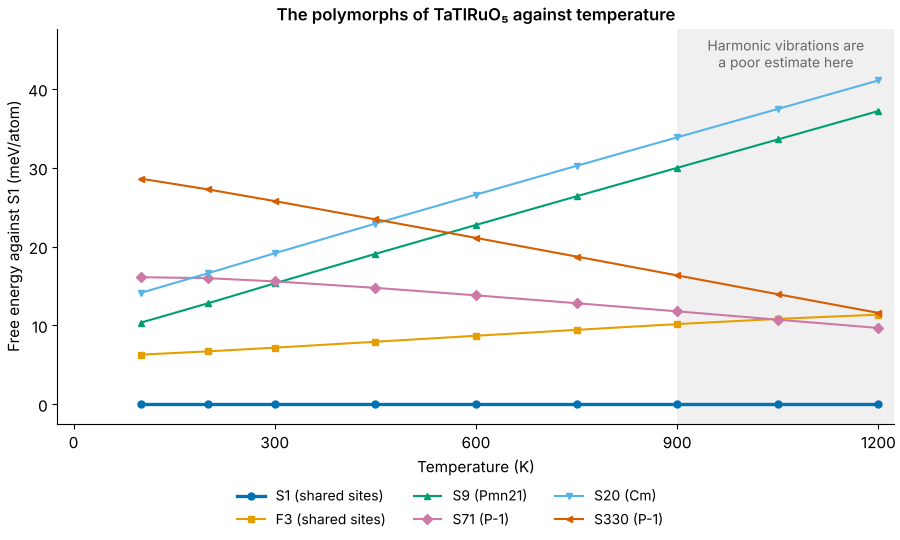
The free energies of the 6 polymorphs that come nearest to the lowest at some temperature up to 900 K, each with harmonic vibrations and any orderings of its own. The lowest is S1 from 100 to 900 K. The next is F3 at 300 K, 7.2 meV/atom higher, and F3 at 900 K, 10.2 meV/atom higher.

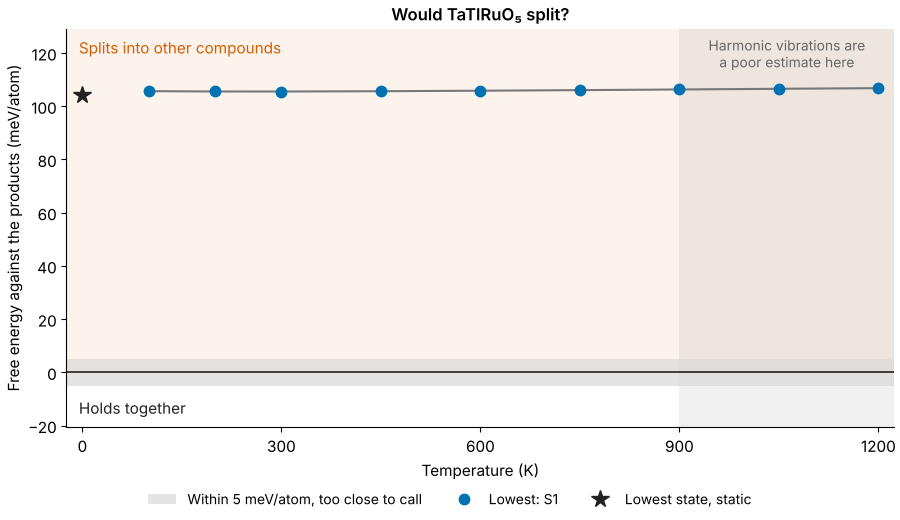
The free energy of the lowest polymorph against the lowest products at each temperature, in the learned potential with harmonic vibrations on both sides. It lies at +105.5 meV/atom at 300 K and +106.3 at 900 K. The products are RuO2 and TaTlO3 at 300 K, and the same at 900 K. They form no solid solutions, and nothing is allowed to melt.
